# Raman spectra of a single crystal: BeCr2Pt2F12, polymorph S10

The nominal charges in BeCr2Pt2F12 are Be +2, Cr +3, Pt +2 and F -1.

The modes are from r²SCAN+rVV10 with a Hubbard U of 3.2 eV on Cr and 3.31 eV on Pt, and the response to a field from HSE06, in our DFT code. The log of the vibrations tells of the spins and the U.

A single crystal shows a mode's Raman tensor entry by entry. With the laser polarised along i and the analyser along j, a line's area goes as the square of the entry ij, summed over a degenerate mode's partners, times (ν₀ − ν)⁴ (n + 1)/ν, as in a powder. The tensors are those calculated for the Raman spectrum, in the Cartesian axes of the relaxed cell, and are printed in its log.

The largest area is that of the mode at 603 cm⁻¹ (A) in the geometry yy, where the squared entry is 34.8834 Å⁴/amu. With that as 100, at 532 nm and 300 K, the areas are:

| cm⁻¹ | Symmetry | xx | yy | zz | yz | xz | xy |
| --- | --- | --- | --- | --- | --- | --- | --- |
| 33.4 | A | 4.3 | 0.0 | 2.5 | 1.0 | 0.2 | 1.3 |
| 42.2 | A | 1.5 | 1.6 | 0.0 | 0.8 | 0.0 | 0.6 |
| 48.1 | A | 2.8 | 0.0 | 0.3 | 0.2 | 2.3 | 0.2 |
| 62.1 | A | 2.7 | 0.1 | 0.3 | 0.0 | 2.3 | 0.2 |
| 72.9 | A | 0.0 | 0.1 | 0.0 | 0.6 | 0.0 | 0.0 |
| 74.8 | A | 0.1 | 1.4 | 0.7 | 0.4 | 0.4 | 0.4 |
| 86.9 | A | 4.7 | 0.0 | 2.9 | 0.0 | 0.1 | 0.8 |
| 99.6 | A | 8.7 | 0.7 | 5.9 | 0.0 | 1.0 | 0.2 |
| 102.3 | A | 0.2 | 0.1 | 0.2 | 0.0 | 0.0 | 0.7 |
| 109.8 | A | 1.2 | 0.8 | 1.6 | 0.0 | 0.5 | 0.1 |
| 111.9 | A | 0.0 | 0.7 | 0.0 | 0.1 | 1.5 | 0.0 |
| 128.4 | A | 0.2 | 0.3 | 0.3 | 0.1 | 0.3 | 0.0 |
| 129.5 | A | 2.4 | 0.2 | 0.2 | 0.5 | 0.1 | 0.6 |
| 133.4 | A | 1.1 | 0.7 | 0.5 | 0.3 | 0.4 | 0.8 |
| 138.9 | A | 0.0 | 0.1 | 0.2 | 0.0 | 0.0 | 0.5 |
| 144.5 | A | 0.4 | 0.1 | 0.2 | 0.0 | 0.2 | 0.1 |
| 149.7 | A | 0.9 | 0.0 | 0.0 | 0.2 | 0.0 | 0.1 |
| 156.2 | A | 6.3 | 0.6 | 3.9 | 0.0 | 0.1 | 0.0 |
| 161.4 | A | 0.5 | 1.6 | 0.1 | 0.1 | 1.3 | 0.5 |
| 163.5 | A | 0.2 | 0.0 | 0.0 | 0.3 | 0.0 | 0.1 |
| 169.6 | A | 0.5 | 0.2 | 0.0 | 0.0 | 0.0 | 4.9 |
| 177.1 | A | 1.7 | 1.4 | 0.2 | 0.3 | 1.6 | 9.4 |
| 179.4 | A | 40.1 | 6.8 | 2.1 | 0.0 | 0.1 | 0.0 |
| 185.0 | A | 9.2 | 33.2 | 0.6 | 0.3 | 10.2 | 2.4 |
| 191.3 | A | 19.3 | 2.2 | 4.3 | 0.1 | 0.5 | 0.3 |
| 197.4 | A | 0.0 | 9.0 | 0.4 | 0.5 | 2.3 | 4.6 |
| 205.9 | A | 13.7 | 12.1 | 0.4 | 0.0 | 1.2 | 0.3 |
| 208.3 | A | 0.0 | 0.1 | 0.0 | 0.8 | 0.1 | 11.1 |
| 218.1 | A | 9.9 | 1.1 | 0.0 | 0.1 | 0.5 | 2.3 |
| 222.9 | A | 2.2 | 0.1 | 0.3 | 0.0 | 0.4 | 1.4 |
| 229.2 | A | 2.2 | 0.6 | 0.1 | 0.0 | 1.4 | 2.5 |
| 231.6 | A | 0.1 | 3.8 | 0.2 | 0.1 | 0.6 | 1.8 |
| 234.3 | A | 1.0 | 3.0 | 0.0 | 0.2 | 0.0 | 1.4 |
| 239.3 | A | 0.0 | 1.0 | 0.0 | 0.2 | 0.3 | 5.2 |
| 243.9 | A | 0.5 | 0.8 | 0.2 | 0.0 | 0.0 | 0.0 |
| 244.7 | A | 0.0 | 1.2 | 0.1 | 0.1 | 0.4 | 0.4 |
| 246.2 | A | 0.9 | 0.1 | 0.2 | 0.0 | 0.0 | 0.4 |
| 248.5 | A | 0.4 | 0.4 | 0.2 | 0.0 | 0.1 | 0.0 |
| 250.7 | A | 1.3 | 0.2 | 0.1 | 0.0 | 0.2 | 0.3 |
| 254.1 | A | 0.9 | 0.6 | 0.1 | 0.0 | 0.2 | 0.1 |
| 260.2 | A | 1.2 | 0.4 | 0.1 | 0.0 | 0.2 | 0.2 |
| 265.9 | A | 3.2 | 2.8 | 0.0 | 0.2 | 0.0 | 1.9 |
| 268.6 | A | 1.9 | 1.6 | 0.0 | 0.0 | 0.3 | 0.2 |
| 271.3 | A | 5.3 | 2.3 | 0.1 | 0.1 | 0.0 | 0.4 |
| 275.7 | A | 0.2 | 0.2 | 0.3 | 0.0 | 0.0 | 0.4 |
| 282.2 | A | 0.1 | 0.0 | 0.1 | 0.3 | 0.1 | 0.8 |
| 290.8 | A | 0.0 | 0.1 | 0.0 | 0.1 | 0.0 | 13.4 |
| 294.7 | A | 7.9 | 19.2 | 0.0 | 0.0 | 0.0 | 0.2 |
| 301.0 | A | 0.0 | 0.1 | 0.0 | 0.1 | 0.1 | 0.4 |
| 306.4 | A | 0.2 | 0.0 | 0.0 | 0.0 | 0.2 | 0.2 |
| 314.1 | A | 0.4 | 0.0 | 0.1 | 0.1 | 0.0 | 0.0 |
| 323.1 | A | 0.1 | 0.0 | 0.0 | 0.3 | 0.0 | 0.5 |
| 332.5 | A | 1.1 | 0.2 | 0.9 | 0.0 | 0.0 | 0.1 |
| 337.5 | A | 0.2 | 0.8 | 1.1 | 0.0 | 0.0 | 0.4 |
| 342.5 | A | 1.0 | 1.3 | 2.3 | 0.4 | 0.0 | 0.5 |
| 346.2 | A | 0.0 | 0.1 | 0.4 | 0.3 | 0.0 | 0.1 |
| 351.0 | A | 0.8 | 0.7 | 0.7 | 0.1 | 0.3 | 0.3 |
| 358.0 | A | 2.7 | 1.5 | 4.6 | 0.0 | 0.4 | 0.0 |
| 368.1 | A | 0.1 | 0.2 | 0.6 | 0.0 | 0.3 | 0.0 |
| 370.5 | A | 0.0 | 0.0 | 0.7 | 0.0 | 0.2 | 0.0 |
| 391.3 | A | 1.7 | 2.4 | 0.7 | 0.1 | 0.5 | 0.4 |
| 394.0 | A | 0.0 | 0.0 | 0.0 | 0.1 | 0.1 | 0.1 |
| 400.1 | A | 0.0 | 0.0 | 0.2 | 0.0 | 0.0 | 0.2 |
| 407.9 | A | 1.7 | 0.9 | 0.2 | 0.1 | 0.0 | 0.1 |
| 413.6 | A | 0.4 | 0.7 | 0.0 | 0.0 | 1.0 | 0.0 |
| 418.4 | A | 1.2 | 0.6 | 0.0 | 0.0 | 0.1 | 0.3 |
| 433.8 | A | 0.4 | 0.0 | 0.0 | 0.0 | 0.3 | 0.3 |
| 452.7 | A | 1.4 | 0.2 | 0.0 | 0.0 | 0.3 | 0.2 |
| 465.5 | A | 1.3 | 0.5 | 0.1 | 0.2 | 0.1 | 0.3 |
| 476.7 | A | 0.3 | 2.2 | 0.1 | 0.0 | 0.0 | 0.5 |
| 478.6 | A | 12.7 | 32.6 | 2.4 | 0.0 | 0.0 | 0.0 |
| 493.0 | A | 5.5 | 0.7 | 1.6 | 0.0 | 1.5 | 0.0 |
| 493.5 | A | 2.3 | 0.3 | 0.6 | 0.0 | 0.0 | 0.0 |
| 501.9 | A | 0.9 | 0.1 | 0.2 | 0.1 | 0.0 | 0.1 |
| 505.3 | A | 0.0 | 0.0 | 0.0 | 0.6 | 0.0 | 1.6 |
| 507.9 | A | 0.3 | 0.3 | 0.0 | 0.1 | 0.0 | 0.0 |
| 508.2 | A | 0.4 | 0.1 | 0.0 | 0.0 | 0.0 | 0.0 |
| 512.7 | A | 0.1 | 0.0 | 0.1 | 0.0 | 0.2 | 0.0 |
| 517.3 | A | 0.0 | 0.2 | 0.0 | 0.0 | 0.0 | 0.0 |
| 519.1 | A | 0.0 | 0.1 | 0.0 | 0.0 | 0.0 | 0.0 |
| 521.8 | A | 0.1 | 0.1 | 0.3 | 0.0 | 0.3 | 0.0 |
| 532.1 | A | 0.0 | 2.6 | 0.0 | 0.0 | 0.2 | 0.0 |
| 537.7 | A | 0.2 | 0.0 | 0.3 | 0.0 | 0.0 | 0.1 |
| 542.3 | A | 0.1 | 0.0 | 0.0 | 0.1 | 0.1 | 0.0 |
| 552.0 | A | 0.1 | 0.0 | 0.0 | 0.0 | 0.0 | 0.0 |
| 603.4 | A | 16.5 | 100.0 | 0.0 | 0.0 | 0.2 | 1.3 |
| 604.2 | A | 0.2 | 3.6 | 0.5 | 0.0 | 0.0 | 0.2 |
| 606.6 | A | 1.9 | 3.4 | 0.1 | 0.4 | 0.0 | 25.0 |
| 609.7 | A | 16.9 | 1.4 | 4.9 | 0.0 | 0.2 | 1.0 |
| 618.9 | A | 0.6 | 0.2 | 0.6 | 0.1 | 0.0 | 4.0 |
| 628.1 | A | 0.3 | 0.0 | 1.6 | 0.0 | 0.1 | 0.4 |
| 657.5 | A | 2.3 | 0.1 | 1.2 | 0.0 | 0.0 | 0.0 |
| 663.3 | A | 7.1 | 0.2 | 4.4 | 0.1 | 0.1 | 0.0 |
| 772.7 | A | 0.0 | 0.0 | 0.0 | 0.3 | 0.5 | 0.0 |
| 781.4 | A | 0.0 | 0.0 | 0.0 | 0.2 | 0.3 | 0.0 |
| 795.1 | A | 0.1 | 0.0 | 0.0 | 0.0 | 0.0 | 0.0 |
| 842.5 | A | 0.0 | 0.1 | 0.1 | 0.0 | 0.0 | 0.0 |
| 852.2 | A | 0.1 | 0.0 | 0.0 | 0.0 | 0.0 | 0.0 |
| 919.0 | A | 0.4 | 0.1 | 0.8 | 0.1 | 0.0 | 0.1 |

The polar modes' values are for transverse waves, and a geometry that makes a longitudinal or an oblique wave would shift them.

The Raman tensors are static ones, which hold for a laser well below the crystal's electronic transitions. On its k-mesh, r²SCAN+rVV10+U gives 0.95 eV for both the gap and the smallest direct gap. The HSE06 run for the field gives a gap of 1.05 eV on its own mesh. The laser's 2.33 eV is above every gap calculated here, so the crystal is likely to absorb the light and scatter it resonantly.

These gaps are only a guide to where absorption starts, since semilocal functionals tend to make gaps too small, a k-mesh can miss the band edges, and excitons are left out. The modes' frequencies and symmetries don't depend on the laser, but the strengths are those of scattering far from resonance, and a spectrum measured with this laser may have different ones.

A band gap doesn't give the energies of any transitions within the d shell of Cr and the d shell of Pt, which can lie below it. One near the laser's energy could change the lines' strengths.

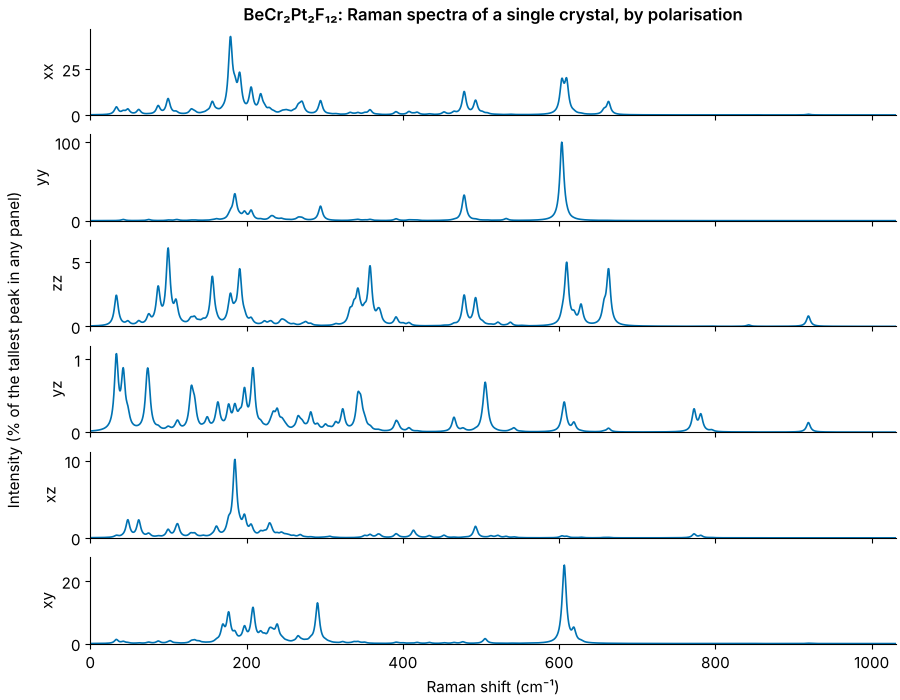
The Raman spectra of a single crystal of polymorph S10 of BeCr2Pt2F12 at 532 nm and 300 K, with resonance left out. Each panel's two letters are the Cartesian axes along which the incoming and the scattered light are polarised, and each has its own scale. Lines are drawn 6 cm⁻¹ wide.
